# Bound pairs of defects: Sr2HSN, polymorph S4

The nominal charges in Sr2HSN are Sr +2, H +1, S -2 and N -3.

Defects of opposite charge attract, and two antisites that undo each other can sit side by side. So the cheapest neutral exchanges or pairs of vacancies were put in one cell and relaxed, the first on its chosen site and the second on the nearest site of its kind. A vacancy near its own interstitial wasn't tried. Such a pair may heal, but where it doesn't it can be much cheaper than the two apart. Such a cell is neutral, but its dipole still meets its images. That is taken away as for two point charges, of the size that the two have when apart, in the static permittivity, and half of it joins the error bar, taken at their nominal charges if those are larger.

The supercell of 60 atoms, the settings of VASP's r²SCAN+rVV10, the formation energy and the crystal's chemical potentials are those of the native point defects. There the perfect cell's energy was −688.7087 eV, and HSE06's band edges gave E_v = 1.332 eV and a gap of 3.53 eV.

## The N-on-S antisite with the S-on-N antisite

The two sites are 3.88 Å apart in the perfect crystal. VASP printed this energy after each step of the relaxation, in eV, and then these last iterations.

```
   1 F= -.67982456E+03 E0= -.67982456E+03  d E =-.719187E-29
   1 F= -.68420820E+03 E0= -.68420820E+03  d E =-.684208E+03
   2 F= -.68476389E+03 E0= -.68476389E+03  d E =-.684764E+03
   3 F= -.68488748E+03 E0= -.68488748E+03  d E =-.684887E+03
   4 F= -.68502523E+03 E0= -.68502523E+03  d E =-.685025E+03
   5 F= -.68508981E+03 E0= -.68508981E+03  d E =-.685090E+03
   6 F= -.68513224E+03 E0= -.68513224E+03  d E =-.685132E+03
   7 F= -.68516951E+03 E0= -.68516951E+03  d E =-.685170E+03
   8 F= -.68519393E+03 E0= -.68519393E+03  d E =-.685194E+03
   9 F= -.68519824E+03 E0= -.68519824E+03  d E =-.685198E+03
  10 F= -.68519950E+03 E0= -.68519950E+03  d E =-.685199E+03
  11 F= -.68522090E+03 E0= -.68522090E+03  d E =-.685221E+03
  12 F= -.68523102E+03 E0= -.68523102E+03  d E =-.685231E+03
  13 F= -.68523929E+03 E0= -.68523929E+03  d E =-.685239E+03
  14 F= -.68524414E+03 E0= -.68524414E+03  d E =-.685244E+03
  15 F= -.68524929E+03 E0= -.68524929E+03  d E =-.685249E+03
  16 F= -.68525127E+03 E0= -.68525127E+03  d E =-.685251E+03
  17 F= -.68525254E+03 E0= -.68525254E+03  d E =-.685253E+03
  18 F= -.68525339E+03 E0= -.68525339E+03  d E =-.685253E+03
   1 F= -.68525416E+03 E0= -.68525416E+03  d E =-.158755E-29

       N       E                     dE             d eps       ncg     rms          rms(c)
DAV:   1    -0.685299054870E+03   -0.68530E+03   -0.12489E+00   472   0.281E+00    0.179E+00
DAV:   2    -0.685265741460E+03    0.33313E-01   -0.10157E-01   420   0.824E-01    0.751E-01
DAV:   3    -0.685253756965E+03    0.11984E-01   -0.43102E-02   432   0.619E-01    0.296E-01
DAV:   4    -0.685254163537E+03   -0.40657E-03   -0.13379E-02   456   0.275E-01    0.227E-01
DAV:   5    -0.685254167229E+03   -0.36914E-05   -0.21443E-03   552   0.825E-02    0.149E-01
DAV:   6    -0.685254158170E+03    0.90586E-05   -0.30079E-04   320   0.384E-02
   1 F= -.68525416E+03 E0= -.68525416E+03  d E =-.158755E-29

  free  energy   TOTEN  =      -685.25415817 eV
  energy  without entropy=     -685.25415817  energy(sigma->0) =     -685.25415817
```

With the other k-point the same atoms gave this.

```
   1 F= -.68546028E+03 E0= -.68546028E+03  d E =-.625989E-11
```

Among the native defects, the two relaxed states gave these values.

| State | E_defect − E_perfect (eV) | Far atoms' constant (V) | E_corr (eV) | E_f against the pure elements, at E_F = 0 (eV) |
|---|---|---|---|---|
| N-on-S antisite at −1 | 6.261 | 0.077 | 0.247 | 6.22 |
| S-on-N antisite at +1 | −2.956 | −0.077 | 0.246 | −2.42 |

The pair's cell lies −685.2542 − (−688.7087) = 3.455 eV from the perfect one, and its largest force ended at 0.049 eV/Å. The relaxation and the second sampling of k took 14 min of wall time on 16 CPU cores. Far apart the two are cheapest at charges −1 and +1, where they cost (6.261) + (0.247) + (−2.956) + (0.246) = 3.797 eV, counting each one's difference and its correction. Two such point charges attract by 0.362 eV among their images and by 0.326 eV alone, so +0.035 eV is added to the pair's cell. Their binding energy is 3.797 − (3.490) = 0.31 ± 0.11 eV, where a positive value means that they attract. The error bar covers the k-points, the corrections and the three relaxations, and leaves out strain between images and the functional. An exchange adds and removes nothing, so the pair costs 3.49 eV under any conditions.

At the undoped crystal's Fermi level at 600 K a lone defect can take another charge. In their lowest charges there, the two cost 3.35 eV when N-rich and 2.51 eV when N-poor, so against those the neutral pair is bound by −0.14 and −0.98 eV. A charged pair wasn't tried, and could bind more.

## The S vacancy with the Sr vacancy

The two sites are 2.99 Å apart in the perfect crystal. VASP printed this energy after each step of the relaxation, in eV, and then these last iterations.

```
   1 F= -.65610848E+03 E0= -.65610848E+03  d E =-.295761E-17
   1 F= -.65772546E+03 E0= -.65772546E+03  d E =-.657725E+03
   2 F= -.65790692E+03 E0= -.65790692E+03  d E =-.657907E+03
   3 F= -.65804258E+03 E0= -.65804258E+03  d E =-.658043E+03
   4 F= -.65808584E+03 E0= -.65808584E+03  d E =-.658086E+03
   5 F= -.65811295E+03 E0= -.65811295E+03  d E =-.658113E+03
   6 F= -.65812699E+03 E0= -.65812699E+03  d E =-.658127E+03
   7 F= -.65813346E+03 E0= -.65813346E+03  d E =-.658133E+03
   8 F= -.65813577E+03 E0= -.65813577E+03  d E =-.658136E+03
   9 F= -.65813692E+03 E0= -.65813692E+03  d E =-.658137E+03
  10 F= -.65813891E+03 E0= -.65813891E+03  d E =-.658139E+03
  11 F= -.65813982E+03 E0= -.65813982E+03  d E =-.658140E+03
  12 F= -.65814028E+03 E0= -.65814028E+03  d E =-.658140E+03
  13 F= -.65814057E+03 E0= -.65814057E+03  d E =-.658141E+03
   1 F= -.65814088E+03 E0= -.65814088E+03  d E =-.544933E-41

       N       E                     dE             d eps       ncg     rms          rms(c)
DAV:   1    -0.658172820889E+03   -0.65817E+03   -0.10009E+00   436   0.256E+00    0.144E+00
DAV:   2    -0.658149251363E+03    0.23570E-01   -0.68168E-02   404   0.697E-01    0.618E-01
DAV:   3    -0.658140501034E+03    0.87503E-02   -0.32160E-02   416   0.530E-01    0.239E-01
DAV:   4    -0.658140854850E+03   -0.35382E-03   -0.82958E-03   448   0.214E-01    0.177E-01
DAV:   5    -0.658140891299E+03   -0.36449E-04   -0.13931E-03   488   0.660E-02    0.106E-01
DAV:   6    -0.658140880915E+03    0.10384E-04   -0.10899E-04   240   0.276E-02
   1 F= -.65814088E+03 E0= -.65814088E+03  d E =-.544933E-41

  free  energy   TOTEN  =      -658.14088092 eV
  energy  without entropy=     -658.14088092  energy(sigma->0) =     -658.14088092
```

With the other k-point the same atoms gave this.

```
   1 F= -.65826376E+03 E0= -.65826376E+03  d E =-.987316E-26
```

Among the native defects, the two relaxed states gave these values.

| State | E_defect − E_perfect (eV) | Far atoms' constant (V) | E_corr (eV) | E_f against the pure elements, at E_F = 0 (eV) |
|---|---|---|---|---|
| S vacancy at +2 | 6.048 | 0.178 | 0.322 | 1.16 |
| Sr vacancy at −2 | 24.751 | 0.114 | 0.906 | 8.16 |

The pair's cell lies −658.1409 − (−688.7087) = 30.568 eV from the perfect one, and its largest force ended at 0.034 eV/Å. The relaxation and the second sampling of k took 17 min of wall time on 16 CPU cores. Far apart the two are cheapest at charges +2 and −2, where they cost (6.048) + (0.322) + (24.751) + (0.906) = 32.026 eV, counting each one's difference and its correction. Two such point charges attract by 1.780 eV among their images and by 1.697 eV alone, so +0.083 eV is added to the pair's cell. Their binding energy is 32.026 − (30.651) = 1.38 ± 0.22 eV, where a positive value means that they attract. The error bar covers the k-points, the corrections and the three relaxations, and leaves out strain between images and the functional. With the removed atoms returned to their reservoirs, the pair costs 3.02 eV when N-rich and 3.02 eV when N-poor.

At the undoped crystal's Fermi level at 600 K a lone defect can take another charge. In their lowest charges there, the two cost 3.59 eV when N-rich and 3.18 eV when N-poor, so against those the neutral pair is bound by 0.57 and 0.16 eV. A charged pair wasn't tried, and could bind more.

## The H-on-Sr antisite with the Sr-on-H antisite

VASP printed this energy after each step of the relaxation, in eV.

```
   1 F= -.62414874E+03 E0= -.62414874E+03  d E =-.788151E-14
   1 F= -.63918602E+03 E0= -.63918602E+03  d E =-.639186E+03
   2 F= -.64715080E+03 E0= -.64715080E+03  d E =-.647151E+03
   3 F= -.65069306E+03 E0= -.65069306E+03  d E =-.650693E+03
   4 F= -.65326652E+03 E0= -.65326652E+03  d E =-.653267E+03
   5 F= -.65586531E+03 E0= -.65586531E+03  d E =-.655865E+03
   6 F= -.66186101E+03 E0= -.66186101E+03  d E =-.661861E+03
   7 F= -.66653118E+03 E0= -.66653118E+03  d E =-.666531E+03
   8 F= -.67111253E+03 E0= -.67111253E+03  d E =-.671113E+03
   9 F= -.67400474E+03 E0= -.67400474E+03  d E =-.674005E+03
  10 F= -.67635625E+03 E0= -.67635625E+03  d E =-.676356E+03
  11 F= -.67816387E+03 E0= -.67816387E+03  d E =-.678164E+03
  12 F= -.67949612E+03 E0= -.67949612E+03  d E =-.679496E+03
  13 F= -.68048042E+03 E0= -.68048042E+03  d E =-.680480E+03
  14 F= -.68128942E+03 E0= -.68128942E+03  d E =-.681289E+03
  15 F= -.68192585E+03 E0= -.68192585E+03  d E =-.681926E+03
  16 F= -.68237466E+03 E0= -.68237466E+03  d E =-.682375E+03
  17 F= -.68278320E+03 E0= -.68278320E+03  d E =-.682783E+03
  18 F= -.68358552E+03 E0= -.68358552E+03  d E =-.683586E+03
  19 F= -.68457883E+03 E0= -.68457883E+03  d E =-.684579E+03
  20 F= -.68402738E+03 E0= -.68402738E+03  d E =-.684027E+03
  21 F= -.68504895E+03 E0= -.68504895E+03  d E =-.685049E+03
  22 F= -.68559784E+03 E0= -.68559784E+03  d E =-.685598E+03
  23 F= -.68584364E+03 E0= -.68584364E+03  d E =-.685844E+03
  24 F= -.68615575E+03 E0= -.68615575E+03  d E =-.686156E+03
  25 F= -.68635032E+03 E0= -.68635032E+03  d E =-.686350E+03
  26 F= -.68647518E+03 E0= -.68647518E+03  d E =-.686475E+03
  27 F= -.68654179E+03 E0= -.68654179E+03  d E =-.686542E+03
  28 F= -.68661303E+03 E0= -.68661303E+03  d E =-.686613E+03
  29 F= -.68667875E+03 E0= -.68667875E+03  d E =-.686679E+03
  30 F= -.68672832E+03 E0= -.68672832E+03  d E =-.686728E+03
  31 F= -.68676347E+03 E0= -.68676347E+03  d E =-.686763E+03
  32 F= -.68678316E+03 E0= -.68678316E+03  d E =-.686783E+03
  33 F= -.68680281E+03 E0= -.68680281E+03  d E =-.686803E+03
  34 F= -.68683286E+03 E0= -.68683286E+03  d E =-.686833E+03
  35 F= -.68686232E+03 E0= -.68686232E+03  d E =-.686862E+03
  36 F= -.68689279E+03 E0= -.68689279E+03  d E =-.686893E+03
  37 F= -.68694270E+03 E0= -.68694270E+03  d E =-.686943E+03
  38 F= -.68696716E+03 E0= -.68696716E+03  d E =-.686967E+03
  39 F= -.68698008E+03 E0= -.68698008E+03  d E =-.686980E+03
  40 F= -.68702836E+03 E0= -.68702836E+03  d E =-.687028E+03
  41 F= -.68704218E+03 E0= -.68704218E+03  d E =-.687042E+03
  42 F= -.68705869E+03 E0= -.68705869E+03  d E =-.687059E+03
  43 F= -.68707484E+03 E0= -.68707484E+03  d E =-.687075E+03
  44 F= -.68708766E+03 E0= -.68708766E+03  d E =-.687088E+03
  45 F= -.68709331E+03 E0= -.68709331E+03  d E =-.687093E+03
  46 F= -.68710417E+03 E0= -.68710417E+03  d E =-.687104E+03
  47 F= -.68711443E+03 E0= -.68711443E+03  d E =-.687114E+03
  48 F= -.68712593E+03 E0= -.68712593E+03  d E =-.687126E+03
  49 F= -.68714025E+03 E0= -.68714025E+03  d E =-.687140E+03
  50 F= -.68715532E+03 E0= -.68715532E+03  d E =-.687155E+03
  51 F= -.68717169E+03 E0= -.68717169E+03  d E =-.687172E+03
  52 F= -.68719336E+03 E0= -.68719336E+03  d E =-.687193E+03
  53 F= -.68721464E+03 E0= -.68721464E+03  d E =-.687215E+03
  54 F= -.68723515E+03 E0= -.68723515E+03  d E =-.687235E+03
  55 F= -.68725759E+03 E0= -.68725759E+03  d E =-.687258E+03
  56 F= -.68727761E+03 E0= -.68727761E+03  d E =-.687278E+03
  57 F= -.68729914E+03 E0= -.68729914E+03  d E =-.687299E+03
  58 F= -.68731875E+03 E0= -.68731875E+03  d E =-.687319E+03
  59 F= -.68733865E+03 E0= -.68733865E+03  d E =-.687339E+03
   1 F= -.68733865E+03 E0= -.68733865E+03  d E =-.777939E-12
```

The relaxation and the second sampling of k took 33 min of wall time on 16 CPU cores.

In the relaxation one of the two exchanged atoms went most of the way back to its own site, so this pair isn't stable on these sites, and has no binding energy.

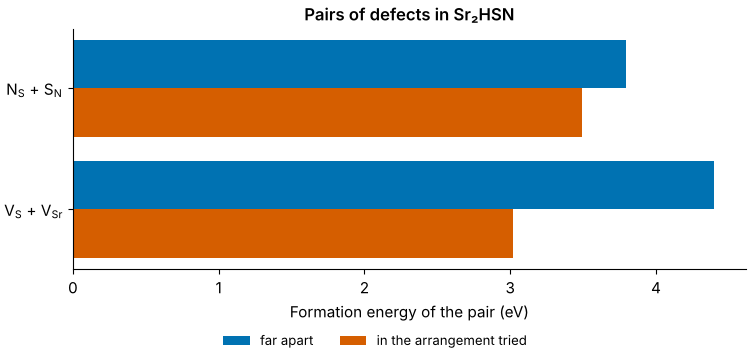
Each neutral pair's formation energy with its two defects far apart, and with the second on the nearest site of its kind to the first one's chosen site, which needn't be the closest pair in the crystal. The difference is their binding energy. A subscript is the site.

One arrangement of each pair was tried: the first defect on its chosen site, and the second on the nearest to that, which needn't be its own best. Another may bind more strongly.
